# Inelastic neutron scattering: GdTlSnS4, polymorph S2

The nominal charges in GdTlSnS4 are Gd +3, Tl +1, Sn +4 and S -2.

The phonons here are calculated in the learned interatomic potential that was used for the structure search.

A neutron that creates a phonon loses that phonon's energy, so the scattering at each momentum transfer Q maps the spectrum. For one mode of angular frequency ω and eigenvector e, the strength is |Σ b·exp(−Q·U·Q/2)·(Q·e)/√m|²·(n + 1)·ħ/(2ω). Σ runs over the primitive cell's N atoms, b is the natural element's coherent scattering length in pymatgen's table, U the atom's mean square displacement, m its mass and n the mode's occupation. The dynamical matrix is taken at Q with the atoms' positions in its phases, so e already holds the phase factor through which the atoms interfere. S(Q, E) is the sum of the strengths in an energy bin, averaged over the directions of Q, and divided by N and by the bin's width. Modes under 0.1 THz are left out.

## Polymorph S2

The phonons are the learned potential's, from a supercell of 1680 atoms. In each of 40 shells of Q, 0.25 1/Å thick, 100 vectors were drawn at random. The table gives S(Q, E) in thousandths of fm² per meV and atom, averaged over ranges of Q in 1/Å. Empty rows are skipped. Below the optical modes the scattering comes from few of the vectors, and is the least sure. Warming fills the low modes, but its thermal factor also weakens every one-phonon line, so the warm spectrum can lie under the cold one at high energies.

| Energy (meV) | 20 K, Q 0 to 2 | 20 K, Q 2 to 4 | 20 K, Q 4 to 6 | 20 K, Q 6 to 8 | 20 K, Q 8 to 10 | 300 K, Q 2 to 10 |
| --- | --- | --- | --- | --- | --- | --- |
| 0.0 to 1.3 | 0.2 | 2.8 | 17.2 | 21.8 | 36.3 | 97.6 |
| 1.3 to 2.5 | 2.4 | 22.8 | 35.7 | 78.7 | 124.5 | 232.7 |
| 2.5 to 3.8 | 7.4 | 63.8 | 158.4 | 290.0 | 433.9 | 537.6 |
| 3.8 to 5.0 | 8.0 | 65.7 | 167.6 | 320.0 | 463.6 | 490.3 |
| 5.0 to 6.3 | 6.9 | 53.7 | 139.7 | 262.3 | 394.4 | 380.4 |
| 6.3 to 7.5 | 2.5 | 19.6 | 49.4 | 88.7 | 133.2 | 132.1 |
| 7.5 to 8.8 | 1.1 | 12.9 | 28.5 | 57.9 | 86.7 | 104.4 |
| 8.8 to 10.0 | 2.0 | 21.3 | 50.8 | 94.8 | 153.4 | 156.7 |
| 10.0 to 11.3 | 2.6 | 26.6 | 68.6 | 119.6 | 190.7 | 180.2 |
| 11.3 to 12.5 | 1.6 | 17.7 | 45.1 | 84.0 | 135.8 | 129.2 |
| 12.5 to 13.8 | 1.0 | 9.5 | 26.0 | 45.4 | 73.3 | 64.2 |
| 13.8 to 15.0 | 1.2 | 10.4 | 24.9 | 46.2 | 69.1 | 51.1 |
| 15.0 to 16.3 | 1.1 | 8.3 | 20.0 | 35.2 | 58.6 | 42.6 |
| 16.3 to 17.5 | 1.2 | 9.8 | 26.8 | 45.8 | 69.8 | 48.5 |
| 17.5 to 18.8 | 0.5 | 4.0 | 11.5 | 19.0 | 29.9 | 19.2 |
| 18.8 to 20.0 | 0.8 | 7.2 | 17.4 | 30.6 | 47.0 | 31.2 |
| 20.0 to 21.3 | 0.6 | 4.4 | 12.2 | 22.0 | 32.0 | 20.4 |
| 21.3 to 22.5 | 0.4 | 2.6 | 8.2 | 13.7 | 20.0 | 11.7 |
| 22.5 to 23.8 | 0.4 | 2.7 | 6.6 | 12.6 | 17.8 | 10.0 |
| 23.8 to 25.1 | 0.2 | 1.3 | 3.4 | 5.7 | 9.2 | 5.3 |
| 25.1 to 26.3 | 0.7 | 4.4 | 11.8 | 21.4 | 32.2 | 19.2 |
| 26.3 to 27.6 | 0.7 | 4.7 | 11.6 | 21.8 | 31.6 | 18.9 |
| 27.6 to 28.8 | 0.5 | 3.3 | 8.0 | 14.9 | 23.0 | 13.2 |
| 28.8 to 30.1 | 0.6 | 3.3 | 8.6 | 15.5 | 24.1 | 13.7 |
| 30.1 to 31.3 | 0.7 | 3.9 | 10.3 | 18.4 | 28.4 | 16.0 |
| 31.3 to 32.6 | 0.5 | 3.2 | 8.3 | 16.4 | 24.1 | 13.4 |
| 32.6 to 33.8 | 0.4 | 2.5 | 6.7 | 12.4 | 19.9 | 10.5 |
| 33.8 to 35.1 | 0.7 | 2.8 | 7.5 | 13.7 | 22.3 | 11.4 |
| 35.1 to 36.3 | 0.5 | 2.1 | 6.5 | 12.5 | 19.1 | 9.7 |
| 36.3 to 37.6 | 0.5 | 2.6 | 7.7 | 14.3 | 22.9 | 11.4 |
| 37.6 to 38.8 | 0.5 | 2.3 | 5.9 | 11.4 | 17.1 | 7.9 |
| 38.8 to 40.1 | 0.6 | 2.7 | 8.4 | 14.6 | 21.3 | 9.5 |
| 40.1 to 41.3 | 0.7 | 3.0 | 8.2 | 15.4 | 23.6 | 10.8 |
| 41.3 to 42.6 | 0.6 | 2.5 | 7.0 | 13.1 | 19.2 | 8.1 |
| 42.6 to 43.8 | 0.0 | 0.2 | 0.6 | 1.1 | 1.4 | 0.6 |
| 43.8 to 45.1 | 0.3 | 1.2 | 4.0 | 7.5 | 10.5 | 3.3 |
| 45.1 to 46.3 | 0.3 | 1.0 | 2.8 | 5.7 | 6.9 | 2.8 |
| 46.3 to 47.6 | 0.2 | 0.9 | 2.5 | 5.3 | 8.0 | 3.0 |
| 47.6 to 48.8 | 0.1 | 0.4 | 1.1 | 2.1 | 3.1 | 1.2 |

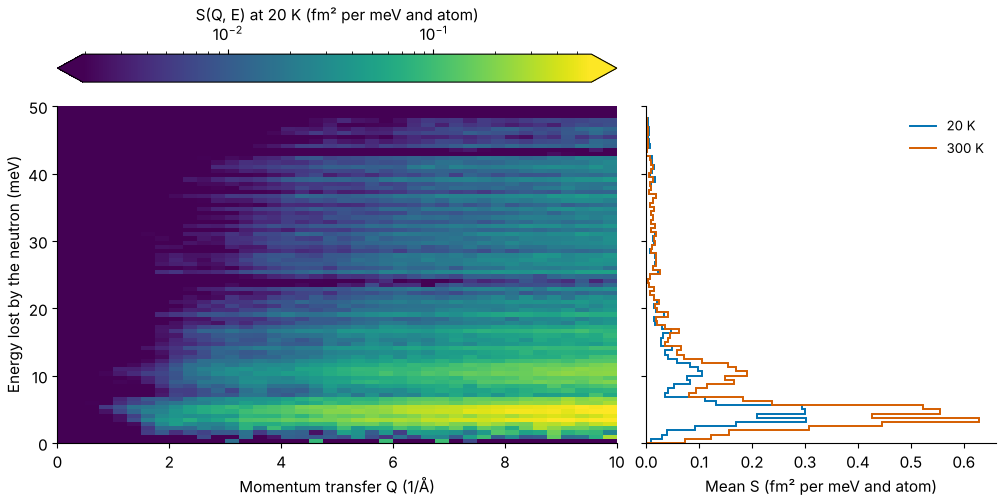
The coherent one-phonon scattering by a powder of S2 at 20 K (left, on a logarithmic scale), and its mean over Q from 2 to 10 1/Å at two temperatures (right). The speckle comes from sampling 100 vectors in each shell of Q.

These are the peaks of the mean spectrum at 20 K. A peak is a bin, 0.63 meV wide, that stands over three combined standard errors above the dip between it and any higher one. The search starts after the first bin that lies wholly above 0.1 THz, and at most the ten highest are listed.

| Energy (meV) | THz | S (fm² per meV and atom) | Standard error of S over ten batches of directions |
| --- | --- | --- | --- |
| 3.4 | 0.83 | 0.3026 | ±0.0053 |
| 4.7 | 1.14 | 0.3001 | ±0.0046 |
| 10.3 | 2.50 | 0.1049 | ±0.0014 |
| 14.1 | 3.41 | 0.0483 | ±0.0008 |
| 16.6 | 4.01 | 0.0461 | ±0.0013 |
| 19.1 | 4.62 | 0.0332 | ±0.0005 |
| 21.0 | 5.07 | 0.0203 | ±0.0006 |
| 25.4 | 6.13 | 0.0230 | ±0.0003 |
| 27.2 | 6.59 | 0.0177 | ±0.0003 |
| 36.6 | 8.86 | 0.0183 | ±0.0004 |

## Limits

As a test, six supercells were drawn from the harmonic phonons' own distribution of displacements, with zero-point motion. This is the rms force that the harmonic constants miss in them, as a share of the whole, at the first of 100, 300 and 600 K where it passes 40%. The test's supercell is smaller than the phonons', and has harmonic constants of its own. A large share need not shift an element's mean frequency much.

| T (K) | All atoms of S2 | S | Sn | Gd | Tl |
| --- | --- | --- | --- | --- | --- |
| 300 | 23% | 22% | 23% | 23% | 41% |

The bars cover the sampling alone. Incoherent scattering, absorption, scattering by several phonons and the modes' widths are left out, as is which Q and E an instrument can reach. For Tl in S2 41% of the rms force isn't harmonic at 300 K, so that element's motion is rough from there. No separate long-range electric term is added to the phonons, so the splitting of longitudinal from transverse optical modes is missing at Γ and rough near it. Neutrons are strongly absorbed by natural Gd, and that absorption is left out. The potential has no spins, and magnetic scattering is left out. The scattering length of Gd is complex and depends on energy, and one real number is used for it.


Relaxed in the learned potential, S2 has the same structure as S1 and S16, with no atom over 0.01 Å from its counterpart. So these
  values are that one structure's, and can't tell those polymorphs apart.